# Powder patterns and thermal motion: Cd5Bi6PbO18F6, polymorph F1

DFT here is VASP in r²SCAN+rVV10.

The nominal charges in Cd5Bi6PbO18F6 are Cd +2, Bi +5, Pb +2, O -2 and F -1.

The phonons here are calculated in the learned interatomic potential that was used for the structure search.

A powder pattern is how a laboratory would recognise the phase. The lines' places follow from the cell by Bragg's law, λ = 2d sin θ, and their strengths from the structure factor F = Σ f·exp(−2π² g·U·g)·exp(2πi g·r), summed over the atoms. Here g is the reciprocal vector of length 1/d, r an atom's place, U its tensor of mean square displacements, and f its scattering strength. For X-rays f starts at the atomic number and falls with sin θ/λ, and for neutrons it's a fixed length, which doesn't grow with the atomic number. Both come from standard tables for neutral, natural atoms. The wavelength is set to λ = 1.5406 Å (copper Kα₁) throughout.

Polymorph F1 is an ensemble of orderings. Patterns were simulated for ordering F1-1 (P1, 36 atoms) and ordering F1-6 (P1, 36 atoms), which stand for 60% and 40% of its weight at 300 K, each for itself and for any uncalculated orderings that are assigned to it. The drawn pattern is their sum with those weights. Each is a periodic ordering, so disorder within a crystal isn't included.

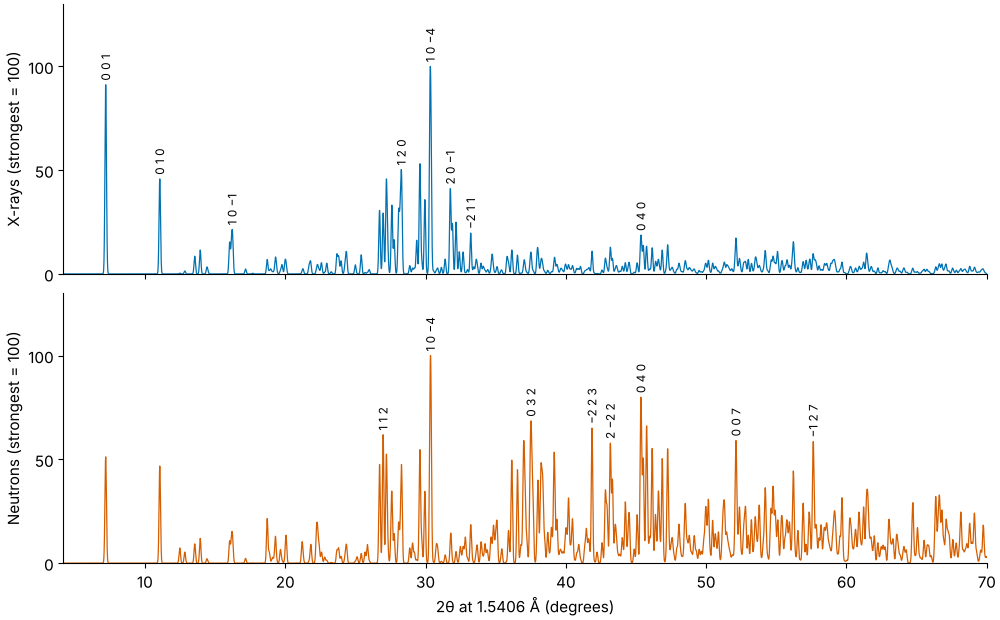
The calculated powder pattern of ordering F1-1 and ordering F1-6, added by their weights as separate crystallites, for X-rays (top) and neutrons (bottom). Lines are given a full width of 0.12°, and some strong peaks are labelled, in the conventional cell of ordering F1-1, by the reflection that adds the most at their top.

## Ordering F1-1

DFT's static cell, in P1, has a = 5.611, b = 7.993 and c = 12.469 Å, with α = 93.0°, β = 101.3° and γ = 92.8°. The thermal strain comes from the learned potential's phonons in twelve strained cells. To first order it is the elastic compliance times Σ E·γ/V, where E is a mode's energy with its zero-point part, γ its Grüneisen tensor and V the volume. At 300 K that gives 0.48%, 0.33% and 0.53% along a, b and c. The cell then has a = 5.638, b = 8.019 and c = 12.535 Å, with α = 92.7°, β = 101.2° and γ = 92.8°, which is 1.4% larger in volume. The fractional coordinates are left as DFT's.

### Thermal motion

An atom of mass m has U = Σ E·e·e*/(m·ω²), averaged over the mesh's wave vectors and summed over the branches, where E is a mode's energy with its zero-point part and e the atom's part of its eigenvector. These come from the learned potential's harmonic phonons, on a mesh of 12×8×6. A finite mesh misses a little of the longest waves' motion. At 300 K the distinct sites have the following, in Å², with B = 8π²U for the mean.

| Element and Wyckoff letter | x | y | z | Least U | Middle | Greatest | Mean U | B |
| --- | --- | --- | --- | --- | --- | --- | --- | --- |
| O a | 0.7628 | 0.0118 | 0.7198 | 0.0063 | 0.0095 | 0.0151 | 0.0103 | 0.81 |
| O a | 0.9363 | 0.3947 | 0.7825 | 0.0083 | 0.0116 | 0.0307 | 0.0169 | 1.33 |
| O a | 0.8320 | 0.1863 | 0.9351 | 0.0072 | 0.0082 | 0.0226 | 0.0127 | 1.00 |
| O a | 0.2373 | 0.1314 | 0.6058 | 0.0077 | 0.0091 | 0.0127 | 0.0098 | 0.78 |
| O a | 0.2295 | 0.9724 | 0.3815 | 0.0073 | 0.0094 | 0.0150 | 0.0105 | 0.83 |
| O a | 0.3096 | 0.9619 | 0.8120 | 0.0070 | 0.0084 | 0.0172 | 0.0109 | 0.86 |
| O a | 0.3685 | 0.5497 | 0.8033 | 0.0083 | 0.0108 | 0.0200 | 0.0130 | 1.03 |
| O a | 0.2246 | 0.3605 | 0.2544 | 0.0389 | 0.0531 | 0.1131 | 0.0684 | 5.40 |
| O a | 0.8566 | 0.9287 | 0.4913 | 0.0070 | 0.0081 | 0.0098 | 0.0083 | 0.66 |
| O a | 0.4751 | 0.6175 | 0.4216 | 0.0262 | 0.0298 | 0.0402 | 0.0321 | 2.53 |
| O a | 0.0229 | 0.0397 | 0.1157 | 0.0068 | 0.0083 | 0.0127 | 0.0092 | 0.73 |
| O a | 0.3741 | 0.4132 | 0.2047 | 0.0285 | 0.0536 | 0.1576 | 0.0799 | 6.31 |
| O a | 0.8666 | 0.6949 | 0.6712 | 0.0075 | 0.0087 | 0.0171 | 0.0111 | 0.88 |
| O a | 0.4957 | 0.9734 | 0.0667 | 0.0065 | 0.0082 | 0.0120 | 0.0089 | 0.70 |
| O a | 0.9416 | 0.7854 | 0.9290 | 0.0082 | 0.0096 | 0.0142 | 0.0106 | 0.84 |
| O a | 0.3082 | 0.7604 | 0.6140 | 0.0068 | 0.0099 | 0.0151 | 0.0106 | 0.84 |
| O a | 0.3537 | 0.2523 | 0.9553 | 0.0066 | 0.0079 | 0.0215 | 0.0120 | 0.95 |
| O a | 0.4858 | 0.4971 | 0.4766 | 0.0230 | 0.0320 | 0.0753 | 0.0434 | 3.43 |
| F a | 0.6501 | 0.7575 | 0.2451 | 0.0101 | 0.0118 | 0.0271 | 0.0163 | 1.29 |
| F a | 0.1072 | 0.6951 | 0.2052 | 0.0112 | 0.0138 | 0.0156 | 0.0135 | 1.07 |
| F a | 0.7372 | 0.2430 | 0.5546 | 0.0135 | 0.0219 | 0.0486 | 0.0280 | 2.21 |
| F a | 0.9662 | 0.5036 | 0.4347 | 0.0104 | 0.0225 | 0.0292 | 0.0207 | 1.63 |
| F a | 0.6037 | 0.5414 | 0.0212 | 0.0088 | 0.0245 | 0.0409 | 0.0247 | 1.95 |
| F a | 0.6843 | 0.1235 | 0.2871 | 0.0112 | 0.0225 | 0.0361 | 0.0233 | 1.84 |
| Cd a | 0.6166 | 0.7665 | 0.7899 | 0.0068 | 0.0097 | 0.0132 | 0.0099 | 0.78 |
| Cd a | 0.5064 | 0.9636 | 0.5338 | 0.0057 | 0.0097 | 0.0187 | 0.0114 | 0.90 |
| Cd a | 0.9863 | 0.7409 | 0.3696 | 0.0092 | 0.0106 | 0.0138 | 0.0112 | 0.88 |
| Cd a | 0.7914 | 0.7831 | 0.0859 | 0.0078 | 0.0092 | 0.0100 | 0.0090 | 0.71 |
| Cd a | 0.3521 | 0.9396 | 0.2269 | 0.0065 | 0.0073 | 0.0145 | 0.0094 | 0.75 |
| Pb a | 0.1459 | 0.0175 | 0.9560 | 0.0054 | 0.0063 | 0.0072 | 0.0063 | 0.50 |
| Bi a | 0.1907 | 0.4929 | 0.9342 | 0.0071 | 0.0101 | 0.0112 | 0.0095 | 0.75 |
| Bi a | 0.6126 | 0.2368 | 0.7815 | 0.0055 | 0.0080 | 0.0198 | 0.0111 | 0.88 |
| Bi a | 0.0949 | 0.5003 | 0.6480 | 0.0076 | 0.0091 | 0.0150 | 0.0106 | 0.83 |
| Bi a | 0.0002 | 0.1634 | 0.4376 | 0.0071 | 0.0084 | 0.0097 | 0.0084 | 0.66 |
| Bi a | 0.0641 | 0.9229 | 0.6616 | 0.0049 | 0.0064 | 0.0074 | 0.0062 | 0.49 |
| Bi a | 0.7138 | 0.2060 | 0.0894 | 0.0069 | 0.0080 | 0.0106 | 0.0085 | 0.67 |

| T (K) | Mean U of O | Mean U of F | Mean U of Cd | Mean U of Pb | Mean U of Bi |
| --- | --- | --- | --- | --- | --- |
| 0 | 0.0049 | 0.0052 | 0.0016 | 0.0009 | 0.0011 |
| 100 | 0.0086 | 0.0086 | 0.0037 | 0.0023 | 0.0032 |
| 200 | 0.0146 | 0.0146 | 0.0069 | 0.0043 | 0.0061 |
| 300 | 0.0210 | 0.0211 | 0.0102 | 0.0063 | 0.0091 |
| 400 | 0.0276 | 0.0277 | 0.0135 | 0.0084 | 0.0120 |
| 600 | 0.0409 | 0.0411 | 0.0202 | 0.0125 | 0.0180 |
| 900 | 0.0610 | 0.0614 | 0.0302 | 0.0187 | 0.0270 |

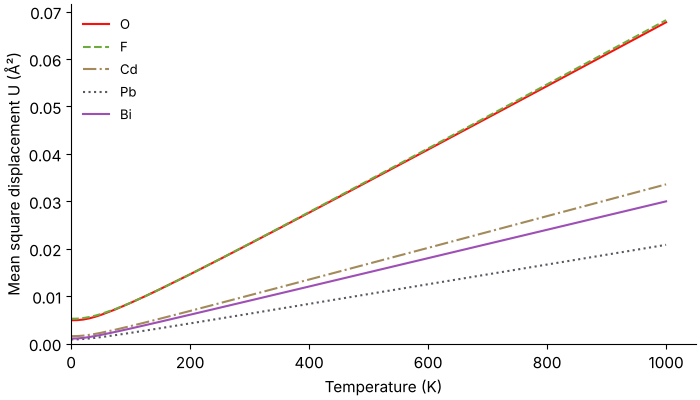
The harmonic mean square displacement along one direction in ordering F1-1, averaged over directions and over each element's atoms. What remains at 0 K is zero-point motion.

### The strongest X-ray line, worked through

For 0 0 1, d = 12.2752 Å, so 2θ = 7.20° and sin θ/λ = 0.0407 per Å. Each element's sum is over its atoms in the calculated cell of 36, and holds their phases and thermal factors.

| Element | f (electrons) | Sum, real part | Imaginary part |
| --- | --- | --- | --- |
| O | 7.86 | −0.197 | −2.721 |
| F | 8.88 | −0.785 | 3.123 |
| Cd | 47.38 | −0.408 | 1.054 |
| Pb | 81.15 | 0.961 | −0.272 |
| Bi | 82.12 | −0.091 | −2.116 |

Adding f times each sum gives |F| = 146.0 electrons. The line's strength is |F|² times the number of equivalent reflections, 2, times the Lorentz and polarisation factor (1 + cos²2θ)/(sin²θ·cos θ) = 504.9. Neutrons have the same form without the factor 1 + cos²2θ.

### Lines

From 2θ = 3.1° to 70°, 416 distinct reflections reach 1% of the strongest for X-rays or for neutrons. These are the 150 strongest. Reflections that overlap are listed apart.

| h k l | d (Å) | 2θ (°) | Equivalents | X-ray F (electrons) | X-ray strength (strongest = 100) | Neutron F (fm) | Neutron strength (strongest = 100) |
| --- | --- | --- | --- | --- | --- | --- | --- |
| 0 0 1 | 12.2752 | 7.20 | 2 | 146.0 | 100.0 | 13.6 | 54.0 |
| 0 1 0 | 7.9955 | 11.06 | 2 | 164.4 | 53.4 | 20.1 | 50.1 |
| 0 1 1 | 6.5280 | 13.55 | 2 | 105.3 | 14.5 | 13.2 | 14.3 |
| 1 0 0 | 5.5215 | 16.04 | 2 | 165.3 | 25.3 | 16.4 | 16.0 |
| 1 0 −1 | 5.4532 | 16.24 | 2 | 148.1 | 19.8 | 13.6 | 10.6 |
| 0 1 2 | 4.7371 | 18.72 | 2 | 132.0 | 11.8 | 27.4 | 32.9 |
| 1 1 0 | 4.4235 | 20.06 | 2 | 97.0 | 5.5 | 20.8 | 16.5 |
| 1 −1 1 | 4.1871 | 21.20 | 2 | 48.2 | 1.2 | 20.3 | 14.2 |
| 0 2 0 | 3.9978 | 22.22 | 2 | 53.9 | 1.4 | 20.1 | 12.6 |
| −1 1 2 | 3.9815 | 22.31 | 2 | 113.5 | 6.0 | 24.3 | 18.4 |
| 1 1 −2 | 3.9634 | 22.41 | 2 | 82.0 | 3.1 | 19.9 | 12.2 |
| 1 0 2 | 3.7539 | 23.68 | 2 | 192.7 | 15.4 | 17.9 | 8.9 |
| 1 0 −3 | 3.6490 | 24.37 | 2 | 191.9 | 14.4 | 20.8 | 11.4 |
| 1 −1 2 | 3.5013 | 25.42 | 2 | 199.9 | 14.3 | 16.5 | 6.6 |
| 0 2 −2 | 3.4428 | 25.86 | 2 | 58.9 | 1.2 | 24.2 | 13.7 |
| 1 1 −3 | 3.3362 | 26.70 | 2 | 198.2 | 12.7 | 21.6 | 10.2 |
| 1 −2 0 | 3.3325 | 26.73 | 2 | 356.8 | 40.9 | 54.1 | 64.4 |
| −1 1 3 | 3.3033 | 26.97 | 2 | 93.8 | 2.8 | 21.0 | 9.5 |
| 1 1 2 | 3.3033 | 26.97 | 2 | 86.6 | 2.4 | 26.4 | 15.0 |
| −1 2 1 | 3.2748 | 27.21 | 2 | 486.0 | 73.1 | 60.6 | 78.0 |
| 0 2 2 | 3.2640 | 27.30 | 2 | 260.4 | 20.8 | 25.3 | 13.5 |
| 1 2 −1 | 3.1758 | 28.07 | 2 | 357.3 | 37.0 | 34.6 | 23.9 |
| 1 −2 1 | 3.1604 | 28.21 | 2 | 266.8 | 20.4 | 23.0 | 10.5 |
| 1 2 0 | 3.1513 | 28.30 | 2 | 456.4 | 59.3 | 54.5 | 58.5 |
| 0 0 4 | 3.0688 | 29.07 | 2 | 132.5 | 4.7 | 28.0 | 14.7 |
| 1 0 3 | 3.0157 | 29.60 | 2 | 583.4 | 88.1 | 65.5 | 77.6 |
| 1 2 −2 | 3.0032 | 29.72 | 2 | 197.9 | 10.0 | 30.6 | 16.8 |
| 0 2 −3 | 2.9466 | 30.31 | 2 | 439.6 | 47.5 | 15.7 | 4.3 |
| 1 0 −4 | 2.9393 | 30.39 | 2 | 618.6 | 93.6 | 74.3 | 95.1 |
| 1 −1 3 | 2.8943 | 30.87 | 2 | 135.9 | 4.4 | 23.4 | 9.2 |
| 2 0 −1 | 2.8147 | 31.77 | 2 | 550.0 | 67.2 | 19.3 | 5.9 |
| 0 1 4 | 2.8108 | 31.81 | 2 | 106.6 | 2.5 | 33.6 | 17.9 |
| 1 1 −4 | 2.7810 | 32.16 | 2 | 206.2 | 9.2 | 6.9 | 0.7 |
| 0 2 3 | 2.7797 | 32.18 | 2 | 393.0 | 33.4 | 22.6 | 7.9 |
| 2 0 0 | 2.7608 | 32.40 | 2 | 289.4 | 17.8 | 11.0 | 1.8 |
| 1 1 3 | 2.7542 | 32.48 | 2 | 69.8 | 1.0 | 27.4 | 11.4 |
| 2 0 −2 | 2.7266 | 32.82 | 2 | 42.0 | 0.4 | 30.0 | 13.4 |
| 2 −1 0 | 2.6582 | 33.69 | 2 | 144.3 | 4.1 | 25.9 | 9.5 |
| 2 1 −1 | 2.6171 | 34.24 | 2 | 124.4 | 2.9 | 32.0 | 14.2 |
| 2 0 1 | 2.5867 | 34.65 | 2 | 67.0 | 0.8 | 30.8 | 12.8 |
| 2 1 0 | 2.5635 | 34.97 | 2 | 63.7 | 0.7 | 31.0 | 12.7 |
| 2 1 −2 | 2.5557 | 35.08 | 2 | 83.5 | 1.2 | 26.3 | 9.1 |
| 0 2 −4 | 2.5058 | 35.81 | 2 | 275.4 | 13.0 | 5.0 | 0.3 |
| 0 3 −2 | 2.4984 | 35.92 | 2 | 186.1 | 5.9 | 42.1 | 22.4 |
| 1 0 4 | 2.4828 | 36.15 | 2 | 331.2 | 18.4 | 77.2 | 74.3 |
| 1 0 −5 | 2.4277 | 37.00 | 2 | 81.6 | 1.1 | 52.7 | 33.3 |
| −1 3 1 | 2.4255 | 37.03 | 2 | 217.6 | 7.5 | 40.6 | 19.7 |
| 1 −1 4 | 2.4221 | 37.09 | 2 | 135.0 | 2.9 | 53.7 | 34.4 |
| 2 1 1 | 2.4139 | 37.22 | 2 | 83.5 | 1.1 | 38.3 | 17.4 |
| 2 1 −3 | 2.4009 | 37.43 | 2 | 117.8 | 2.2 | 31.9 | 12.0 |
| 0 3 2 | 2.3942 | 37.54 | 2 | 81.9 | 1.0 | 37.1 | 16.0 |
| 1 −3 1 | 2.3940 | 37.54 | 2 | 147.1 | 3.3 | 28.4 | 9.4 |
| 0 1 −5 | 2.3862 | 37.67 | 2 | 12.6 | 0.0 | 47.4 | 26.0 |
| 0 2 4 | 2.3685 | 37.96 | 2 | 307.0 | 14.2 | 36.9 | 15.5 |
| 1 3 −1 | 2.3647 | 38.02 | 2 | 280.0 | 11.8 | 68.3 | 53.1 |
| −2 2 1 | 2.3537 | 38.21 | 2 | 72.2 | 0.8 | 34.6 | 13.5 |
| 1 3 0 | 2.3468 | 38.32 | 2 | 192.7 | 5.5 | 50.4 | 28.5 |
| 1 1 −5 | 2.3438 | 38.37 | 2 | 105.9 | 1.7 | 55.9 | 35.0 |
| 2 −2 0 | 2.3368 | 38.49 | 2 | 95.5 | 1.3 | 36.9 | 15.2 |
| 1 2 3 | 2.3251 | 38.70 | 2 | 106.7 | 1.6 | 35.7 | 14.0 |
| −1 3 2 | 2.3085 | 38.98 | 2 | 106.6 | 1.6 | 33.5 | 12.2 |
| 1 3 −2 | 2.2979 | 39.17 | 2 | 192.7 | 5.2 | 76.1 | 62.4 |
| −2 2 2 | 2.2871 | 39.36 | 2 | 196.7 | 5.4 | 47.8 | 24.5 |
| 1 3 1 | 2.2497 | 40.05 | 2 | 154.9 | 3.2 | 42.8 | 19.0 |
| 2 −2 1 | 2.2417 | 40.20 | 2 | 206.8 | 5.7 | 62.5 | 40.2 |
| −2 1 4 | 2.2034 | 40.93 | 2 | 99.1 | 1.3 | 33.0 | 10.9 |
| 1 3 −3 | 2.1658 | 41.67 | 2 | 184.5 | 4.2 | 34.2 | 11.3 |
| −2 2 3 | 2.1561 | 41.87 | 2 | 391.3 | 18.6 | 102.2 | 100.0 |
| 2 2 −3 | 2.1216 | 42.58 | 2 | 164.5 | 3.2 | 40.3 | 15.1 |
| 2 0 3 | 2.1045 | 42.94 | 2 | 180.5 | 3.7 | 60.8 | 33.8 |
| 1 0 5 | 2.0954 | 43.14 | 2 | 177.2 | 3.6 | 46.4 | 19.5 |
| 2 −2 2 | 2.0936 | 43.18 | 2 | 408.1 | 18.8 | 89.0 | 71.8 |
| 0 0 6 | 2.0459 | 44.24 | 2 | 274.0 | 8.0 | 65.2 | 36.9 |
| 0 1 −6 | 2.0103 | 45.06 | 2 | 213.7 | 4.7 | 46.2 | 18.0 |
| 1 3 −4 | 1.9989 | 45.33 | 2 | 198.0 | 4.0 | 39.4 | 12.9 |
| 0 4 0 | 1.9989 | 45.33 | 2 | 411.8 | 17.2 | 85.9 | 61.4 |
| 2 1 3 | 1.9987 | 45.34 | 2 | 169.1 | 2.9 | 50.6 | 21.4 |
| 1 1 5 | 1.9920 | 45.50 | 2 | 153.4 | 2.4 | 33.2 | 9.1 |
| 0 4 −1 | 1.9914 | 45.51 | 2 | 269.0 | 7.3 | 53.5 | 23.7 |
| −2 2 4 | 1.9907 | 45.53 | 2 | 359.0 | 12.9 | 68.9 | 39.3 |
| −2 3 1 | 1.9819 | 45.74 | 2 | 143.5 | 2.0 | 45.6 | 17.1 |
| 2 2 −4 | 1.9817 | 45.75 | 2 | 427.9 | 18.2 | 89.2 | 65.3 |
| −2 1 5 | 1.9792 | 45.81 | 2 | 196.9 | 3.8 | 58.9 | 28.4 |
| −1 1 6 | 1.9727 | 45.97 | 2 | 194.0 | 3.7 | 47.6 | 18.5 |
| 2 2 2 | 1.9651 | 46.16 | 2 | 461.1 | 20.7 | 99.0 | 79.2 |
| 2 −2 3 | 1.9224 | 47.24 | 2 | 362.6 | 12.1 | 77.2 | 46.3 |
| 2 3 −1 | 1.8918 | 48.06 | 2 | 265.1 | 6.2 | 51.8 | 20.2 |
| 2 3 −2 | 1.8760 | 48.49 | 2 | 129.1 | 1.5 | 38.9 | 11.2 |
| −2 3 3 | 1.8520 | 49.16 | 2 | 190.9 | 3.1 | 48.6 | 17.2 |
| 1 4 −2 | 1.8283 | 49.84 | 2 | 115.6 | 1.1 | 37.7 | 10.1 |
| 2 2 −5 | 1.8246 | 49.94 | 2 | 206.7 | 3.5 | 51.4 | 18.7 |
| 1 −4 2 | 1.8224 | 50.01 | 2 | 225.4 | 4.1 | 53.3 | 20.0 |
| 2 3 −3 | 1.8192 | 50.10 | 2 | 128.4 | 1.3 | 37.8 | 10.1 |
| −2 2 5 | 1.8172 | 50.16 | 2 | 294.9 | 7.0 | 70.4 | 34.7 |
| 2 2 3 | 1.8074 | 50.45 | 2 | 265.4 | 5.6 | 56.5 | 22.2 |
| −1 2 6 | 1.8008 | 50.65 | 2 | 212.8 | 3.6 | 45.8 | 14.5 |
| 1 4 1 | 1.7934 | 50.87 | 2 | 172.1 | 2.3 | 57.1 | 22.4 |
| −3 1 3 | 1.7850 | 51.13 | 2 | 163.3 | 2.1 | 38.8 | 10.2 |
| 0 2 6 | 1.7797 | 51.29 | 2 | 250.0 | 4.8 | 50.2 | 17.0 |
| 0 0 7 | 1.7536 | 52.11 | 2 | 425.7 | 13.4 | 84.1 | 46.6 |
| 3 0 −4 | 1.7364 | 52.67 | 2 | 227.0 | 3.7 | 40.9 | 10.9 |
| 0 1 −7 | 1.7342 | 52.74 | 2 | 213.8 | 3.3 | 47.6 | 14.6 |
| −3 2 1 | 1.7319 | 52.82 | 2 | 252.5 | 4.6 | 38.2 | 9.4 |
| 2 3 −4 | 1.7318 | 52.82 | 2 | 157.0 | 1.8 | 57.6 | 21.4 |
| −3 2 2 | 1.7194 | 53.23 | 2 | 306.5 | 6.6 | 46.6 | 13.8 |
| 2 3 2 | 1.7028 | 53.79 | 2 | 240.5 | 4.0 | 74.0 | 34.2 |
| 1 −2 6 | 1.6914 | 54.19 | 2 | 333.6 | 7.5 | 63.3 | 24.8 |
| −3 2 3 | 1.6751 | 54.75 | 2 | 211.2 | 2.9 | 51.8 | 16.3 |
| 3 0 2 | 1.6746 | 54.77 | 2 | 379.5 | 9.5 | 77.9 | 36.9 |
| 1 4 −4 | 1.6721 | 54.86 | 2 | 250.7 | 4.1 | 39.1 | 9.3 |
| 0 3 −6 | 1.6706 | 54.92 | 2 | 211.7 | 2.9 | 62.8 | 23.8 |
| 3 2 −2 | 1.6651 | 55.11 | 2 | 280.7 | 5.1 | 56.5 | 19.2 |
| 3 −2 1 | 1.6587 | 55.34 | 2 | 219.6 | 3.1 | 59.8 | 21.4 |
| 1 2 −7 | 1.6471 | 55.77 | 2 | 311.8 | 6.2 | 45.3 | 12.1 |
| 0 2 −7 | 1.6415 | 55.97 | 2 | 186.6 | 2.2 | 40.9 | 9.8 |
| 3 2 0 | 1.6357 | 56.19 | 2 | 260.4 | 4.2 | 51.3 | 15.4 |
| 3 0 −5 | 1.6352 | 56.21 | 2 | 413.5 | 10.6 | 67.0 | 26.2 |
| −1 4 4 | 1.6344 | 56.24 | 2 | 403.1 | 10.1 | 68.6 | 27.4 |
| 2 3 −5 | 1.6266 | 56.53 | 2 | 287.5 | 5.1 | 64.6 | 24.1 |
| 3 1 2 | 1.6167 | 56.91 | 2 | 177.6 | 1.9 | 53.4 | 16.3 |
| 1 4 3 | 1.6114 | 57.12 | 2 | 396.4 | 9.4 | 48.7 | 13.5 |
| 1 2 6 | 1.6039 | 57.40 | 2 | 405.5 | 9.7 | 59.1 | 19.7 |
| 0 5 0 | 1.5991 | 57.59 | 2 | 134.9 | 1.1 | 49.1 | 13.5 |
| −1 2 7 | 1.5988 | 57.60 | 2 | 410.1 | 9.9 | 72.9 | 29.8 |
| 3 1 −5 | 1.5979 | 57.64 | 2 | 244.4 | 3.5 | 63.6 | 22.7 |
| 3 −2 2 | 1.5842 | 58.19 | 2 | 183.0 | 1.9 | 65.4 | 23.6 |
| 0 5 1 | 1.5740 | 58.60 | 2 | 297.6 | 5.0 | 51.1 | 14.3 |
| 3 −3 0 | 1.5579 | 59.27 | 2 | 150.0 | 1.2 | 41.7 | 9.4 |
| −1 5 1 | 1.5480 | 59.68 | 2 | 286.2 | 4.4 | 80.1 | 34.1 |
| 2 4 1 | 1.5325 | 60.35 | 2 | 150.2 | 1.2 | 42.5 | 9.4 |
| 3 −3 1 | 1.5205 | 60.88 | 2 | 177.5 | 1.6 | 60.3 | 18.8 |
| 3 1 3 | 1.5172 | 61.02 | 2 | 96.3 | 0.5 | 43.5 | 9.7 |
| 1 −5 2 | 1.5130 | 61.21 | 2 | 315.5 | 5.1 | 72.8 | 27.1 |
| 1 −2 7 | 1.5088 | 61.40 | 2 | 312.4 | 5.0 | 63.4 | 20.5 |
| 3 2 −5 | 1.5064 | 61.51 | 2 | 122.0 | 0.8 | 53.9 | 14.8 |
| 1 3 −7 | 1.5056 | 61.55 | 2 | 113.6 | 0.7 | 44.1 | 9.9 |
| 1 4 4 | 1.5039 | 61.62 | 2 | 98.0 | 0.5 | 52.8 | 14.1 |
| 2 3 4 | 1.4827 | 62.60 | 2 | 198.3 | 1.9 | 44.6 | 9.8 |
| 1 2 −8 | 1.4745 | 62.99 | 2 | 239.8 | 2.8 | 49.5 | 12.0 |
| 1 2 7 | 1.4386 | 64.75 | 2 | 234.9 | 2.5 | 78.2 | 28.9 |
| −1 2 8 | 1.4325 | 65.06 | 2 | 142.7 | 0.9 | 55.5 | 14.5 |
| 4 0 −2 | 1.4074 | 66.37 | 2 | 322.0 | 4.5 | 72.7 | 24.1 |
| −1 4 6 | 1.4072 | 66.38 | 2 | 139.8 | 0.8 | 60.7 | 16.8 |
| 4 0 −1 | 1.4027 | 66.62 | 2 | 333.1 | 4.7 | 68.2 | 21.1 |
| −2 5 2 | 1.3992 | 66.81 | 2 | 270.7 | 3.1 | 51.0 | 11.7 |
| 1 −5 4 | 1.3918 | 67.21 | 2 | 146.3 | 0.9 | 60.2 | 16.2 |
| 4 1 −2 | 1.3752 | 68.13 | 2 | 157.2 | 1.0 | 64.6 | 18.4 |
| 4 1 −3 | 1.3639 | 68.77 | 2 | 145.5 | 0.8 | 56.3 | 13.8 |
| 0 4 −7 | 1.3580 | 69.11 | 2 | 281.6 | 3.1 | 73.7 | 23.4 |
| 4 1 0 | 1.3470 | 69.76 | 2 | 142.7 | 0.8 | 53.5 | 12.2 |

## Ordering F1-6

DFT's static cell, in P1, has a = 5.588, b = 7.995 and c = 12.528 Å, with α = 97.4°, β = 101.9° and γ = 90.9°. The thermal strain comes from the learned potential's phonons in twelve strained cells. To first order it is the elastic compliance times Σ E·γ/V, where E is a mode's energy with its zero-point part, γ its Grüneisen tensor and V the volume. At 300 K that gives 0.31%, 0.63% and 0.43% along a, b and c. The cell then has a = 5.605, b = 8.045 and c = 12.581 Å, with α = 96.4°, β = 102.0° and γ = 91.3°, which is 1.5% larger in volume. The fractional coordinates are left as DFT's.

### Thermal motion

An atom of mass m has U = Σ E·e·e*/(m·ω²), averaged over the mesh's wave vectors and summed over the branches, where E is a mode's energy with its zero-point part and e the atom's part of its eigenvector. These come from the learned potential's harmonic phonons, on a mesh of 12×8×6. A finite mesh misses a little of the longest waves' motion. At 300 K the distinct sites have the following, in Å², with B = 8π²U for the mean.

| Element and Wyckoff letter | x | y | z | Least U | Middle | Greatest | Mean U | B |
| --- | --- | --- | --- | --- | --- | --- | --- | --- |
| O a | 0.7555 | 0.9928 | 0.7254 | 0.0068 | 0.0078 | 0.0124 | 0.0090 | 0.71 |
| O a | 0.8830 | 0.4140 | 0.7808 | 0.0073 | 0.0113 | 0.0293 | 0.0160 | 1.26 |
| O a | 0.8799 | 0.2173 | 0.9480 | 0.0073 | 0.0081 | 0.0186 | 0.0113 | 0.89 |
| O a | 0.2457 | 0.1524 | 0.6495 | 0.0076 | 0.0094 | 0.0149 | 0.0106 | 0.84 |
| O a | 0.2258 | 0.9778 | 0.3845 | 0.0072 | 0.0096 | 0.0114 | 0.0094 | 0.74 |
| O a | 0.2971 | 0.9164 | 0.8151 | 0.0074 | 0.0086 | 0.0231 | 0.0130 | 1.03 |
| O a | 0.3658 | 0.4886 | 0.8061 | 0.0098 | 0.0112 | 0.0149 | 0.0120 | 0.95 |
| O a | 0.1983 | 0.3685 | 0.2439 | 0.0331 | 0.0415 | 0.0706 | 0.0484 | 3.82 |
| O a | 0.8500 | 0.9237 | 0.4951 | 0.0073 | 0.0078 | 0.0119 | 0.0090 | 0.71 |
| O a | 0.5287 | 0.6007 | 0.4007 | 0.0256 | 0.0358 | 0.0536 | 0.0383 | 3.03 |
| O a | 0.0154 | 0.0382 | 0.1159 | 0.0072 | 0.0084 | 0.0122 | 0.0093 | 0.73 |
| O a | 0.3225 | 0.4087 | 0.1821 | 0.0206 | 0.0316 | 0.1377 | 0.0633 | 5.00 |
| O a | 0.8985 | 0.6851 | 0.6629 | 0.0067 | 0.0093 | 0.0205 | 0.0122 | 0.96 |
| O a | 0.4938 | 0.9804 | 0.0672 | 0.0068 | 0.0089 | 0.0125 | 0.0094 | 0.74 |
| O a | 0.9103 | 0.7874 | 0.9227 | 0.0087 | 0.0091 | 0.0183 | 0.0120 | 0.95 |
| O a | 0.2950 | 0.7842 | 0.5742 | 0.0072 | 0.0112 | 0.0120 | 0.0101 | 0.80 |
| O a | 0.3694 | 0.2390 | 0.9463 | 0.0073 | 0.0078 | 0.0155 | 0.0102 | 0.81 |
| O a | 0.5341 | 0.5019 | 0.4665 | 0.0223 | 0.0412 | 0.0963 | 0.0533 | 4.21 |
| F a | 0.7072 | 0.8171 | 0.2662 | 0.0095 | 0.0130 | 0.0333 | 0.0186 | 1.47 |
| F a | 0.1304 | 0.7124 | 0.2022 | 0.0119 | 0.0145 | 0.0237 | 0.0167 | 1.32 |
| F a | 0.7336 | 0.2538 | 0.5576 | 0.0110 | 0.0167 | 0.0225 | 0.0167 | 1.32 |
| F a | 0.0269 | 0.4246 | 0.4333 | 0.0114 | 0.0222 | 0.0340 | 0.0225 | 1.78 |
| F a | 0.6046 | 0.5432 | 0.0371 | 0.0092 | 0.0341 | 0.0457 | 0.0297 | 2.34 |
| F a | 0.6392 | 0.1767 | 0.2852 | 0.0114 | 0.0176 | 0.0335 | 0.0208 | 1.64 |
| Cd a | 0.5056 | 0.0160 | 0.5436 | 0.0058 | 0.0100 | 0.0129 | 0.0096 | 0.76 |
| Cd a | 0.5787 | 0.2342 | 0.7984 | 0.0072 | 0.0100 | 0.0111 | 0.0094 | 0.75 |
| Cd a | 0.9468 | 0.1595 | 0.4195 | 0.0085 | 0.0117 | 0.0150 | 0.0117 | 0.93 |
| Cd a | 0.7908 | 0.7882 | 0.0888 | 0.0081 | 0.0089 | 0.0107 | 0.0093 | 0.73 |
| Cd a | 0.3546 | 0.9644 | 0.2288 | 0.0069 | 0.0072 | 0.0152 | 0.0098 | 0.77 |
| Pb a | 0.1438 | 0.0160 | 0.9570 | 0.0052 | 0.0064 | 0.0078 | 0.0065 | 0.51 |
| Bi a | 0.6364 | 0.7328 | 0.7723 | 0.0067 | 0.0093 | 0.0122 | 0.0094 | 0.74 |
| Bi a | 0.1662 | 0.4671 | 0.9342 | 0.0074 | 0.0096 | 0.0118 | 0.0096 | 0.76 |
| Bi a | 0.0378 | 0.7448 | 0.3940 | 0.0074 | 0.0079 | 0.0089 | 0.0081 | 0.64 |
| Bi a | 0.0752 | 0.4362 | 0.6532 | 0.0073 | 0.0091 | 0.0097 | 0.0087 | 0.69 |
| Bi a | 0.0652 | 0.9246 | 0.6610 | 0.0053 | 0.0063 | 0.0068 | 0.0061 | 0.48 |
| Bi a | 0.7136 | 0.2194 | 0.0901 | 0.0063 | 0.0084 | 0.0106 | 0.0084 | 0.67 |

| T (K) | Mean U of O | Mean U of F | Mean U of Cd | Mean U of Pb | Mean U of Bi |
| --- | --- | --- | --- | --- | --- |
| 0 | 0.0048 | 0.0052 | 0.0015 | 0.0009 | 0.0010 |
| 100 | 0.0082 | 0.0085 | 0.0036 | 0.0023 | 0.0030 |
| 200 | 0.0138 | 0.0144 | 0.0067 | 0.0044 | 0.0057 |
| 300 | 0.0198 | 0.0208 | 0.0100 | 0.0065 | 0.0084 |
| 400 | 0.0260 | 0.0274 | 0.0132 | 0.0086 | 0.0112 |
| 600 | 0.0385 | 0.0406 | 0.0197 | 0.0129 | 0.0167 |
| 900 | 0.0574 | 0.0607 | 0.0295 | 0.0193 | 0.0250 |

### The strongest X-ray line, worked through

For 1 0 −4, d = 2.9457 Å, so 2θ = 30.32° and sin θ/λ = 0.1697 per Å. Each element's sum is over its atoms in the calculated cell of 36, and holds their phases and thermal factors.

| Element | f (electrons) | Sum, real part | Imaginary part |
| --- | --- | --- | --- |
| O | 6.14 | 2.106 | −1.340 |
| F | 7.23 | −4.063 | 1.253 |
| Cd | 40.74 | −3.138 | 3.215 |
| Pb | 71.98 | −0.396 | 0.904 |
| Bi | 72.68 | −5.192 | 1.848 |

Adding f times each sum gives |F| = 642.1 electrons. The line's strength is |F|² times the number of equivalent reflections, 2, times the Lorentz and polarisation factor (1 + cos²2θ)/(sin²θ·cos θ) = 26.4. Neutrons have the same form without the factor 1 + cos²2θ.

### Lines

From 2θ = 3.1° to 70°, 408 distinct reflections reach 1% of the strongest for X-rays or for neutrons. These are the 150 strongest. Reflections that overlap are listed apart.

| h k l | d (Å) | 2θ (°) | Equivalents | X-ray F (electrons) | X-ray strength (strongest = 100) | Neutron F (fm) | Neutron strength (strongest = 100) |
| --- | --- | --- | --- | --- | --- | --- | --- |
| 0 0 1 | 12.2197 | 7.23 | 2 | 140.6 | 90.8 | 12.1 | 34.6 |
| 0 1 0 | 7.9849 | 11.07 | 2 | 136.8 | 36.4 | 16.4 | 27.3 |
| 0 1 −1 | 7.0831 | 12.49 | 2 | 24.5 | 0.9 | 13.0 | 13.6 |
| 0 1 1 | 6.3462 | 13.94 | 2 | 152.8 | 28.4 | 18.6 | 22.3 |
| 1 0 0 | 5.4771 | 16.17 | 2 | 180.2 | 29.2 | 19.7 | 18.7 |
| 1 0 −1 | 5.4456 | 16.26 | 2 | 116.7 | 12.1 | 12.3 | 7.1 |
| 0 1 2 | 4.5946 | 19.30 | 2 | 154.9 | 15.0 | 25.9 | 22.8 |
| 1 1 −1 | 4.5117 | 19.66 | 2 | 76.4 | 3.5 | 19.2 | 12.1 |
| −1 1 1 | 4.4863 | 19.77 | 2 | 134.6 | 10.8 | 8.3 | 2.2 |
| 0 0 3 | 4.0732 | 21.80 | 2 | 157.0 | 12.0 | 13.2 | 4.7 |
| 1 1 −2 | 4.0670 | 21.84 | 2 | 77.5 | 2.9 | 22.0 | 13.0 |
| 0 2 0 | 3.9925 | 22.25 | 2 | 79.5 | 2.9 | 21.8 | 12.2 |
| 0 2 −1 | 3.9364 | 22.57 | 2 | 147.6 | 9.9 | 14.0 | 4.9 |
| 1 0 2 | 3.7077 | 23.98 | 2 | 197.1 | 15.5 | 16.5 | 6.0 |
| 1 0 −3 | 3.6594 | 24.30 | 2 | 170.5 | 11.3 | 17.6 | 6.7 |
| 0 1 3 | 3.4647 | 25.69 | 2 | 69.3 | 1.7 | 22.6 | 10.0 |
| 1 −2 0 | 3.3018 | 26.98 | 2 | 457.7 | 65.1 | 69.7 | 86.3 |
| 1 1 2 | 3.2360 | 27.54 | 2 | 85.8 | 2.2 | 28.6 | 14.0 |
| 1 2 −1 | 3.2291 | 27.60 | 2 | 517.2 | 79.3 | 57.3 | 55.8 |
| −1 2 1 | 3.2106 | 27.76 | 2 | 371.0 | 40.3 | 39.5 | 26.2 |
| 0 2 2 | 3.1731 | 28.10 | 2 | 245.0 | 17.1 | 19.9 | 6.5 |
| 1 −2 1 | 3.1648 | 28.17 | 2 | 333.7 | 31.6 | 22.9 | 8.6 |
| 1 2 0 | 3.1558 | 28.26 | 2 | 317.2 | 28.4 | 31.8 | 16.4 |
| 1 2 −2 | 3.0893 | 28.88 | 2 | 191.7 | 9.9 | 29.6 | 13.7 |
| 0 0 4 | 3.0549 | 29.21 | 2 | 158.8 | 6.6 | 24.7 | 9.4 |
| 0 2 −3 | 3.0385 | 29.37 | 2 | 392.7 | 40.0 | 14.4 | 3.1 |
| 1 0 3 | 2.9809 | 29.95 | 2 | 593.1 | 87.6 | 66.3 | 64.1 |
| 1 0 −4 | 2.9457 | 30.32 | 2 | 642.1 | 100.0 | 83.8 | 100.0 |
| 1 −1 3 | 2.9024 | 30.78 | 2 | 106.0 | 2.6 | 30.1 | 12.5 |
| 1 1 −4 | 2.8478 | 31.39 | 2 | 216.2 | 10.5 | 10.6 | 1.5 |
| 2 0 −1 | 2.8015 | 31.92 | 2 | 504.1 | 55.2 | 8.5 | 0.9 |
| 2 0 0 | 2.7385 | 32.67 | 2 | 315.9 | 20.6 | 22.9 | 6.5 |
| 2 0 −2 | 2.7228 | 32.87 | 2 | 62.8 | 0.8 | 27.5 | 9.2 |
| 0 2 3 | 2.6948 | 33.22 | 2 | 462.3 | 42.6 | 31.9 | 12.2 |
| 1 1 3 | 2.6944 | 33.22 | 2 | 135.8 | 3.7 | 39.4 | 18.7 |
| 2 1 −1 | 2.6262 | 34.11 | 2 | 216.3 | 8.8 | 14.2 | 2.3 |
| 2 1 −2 | 2.5819 | 34.72 | 2 | 72.4 | 0.9 | 27.9 | 8.6 |
| 0 2 −4 | 2.5795 | 34.75 | 2 | 337.1 | 20.5 | 12.7 | 1.8 |
| −2 1 2 | 2.5723 | 34.85 | 2 | 105.2 | 2.0 | 48.4 | 25.7 |
| 2 0 1 | 2.5594 | 35.03 | 2 | 61.5 | 0.7 | 31.7 | 10.9 |
| 0 3 −2 | 2.5545 | 35.10 | 2 | 163.5 | 4.7 | 37.7 | 15.4 |
| 1 0 4 | 2.4564 | 36.55 | 2 | 349.0 | 19.7 | 85.9 | 74.3 |
| 1 −3 0 | 2.4399 | 36.81 | 2 | 50.9 | 0.4 | 38.3 | 14.6 |
| 1 0 −5 | 2.4310 | 36.95 | 2 | 35.2 | 0.2 | 43.1 | 18.4 |
| 1 −1 4 | 2.4293 | 36.97 | 2 | 118.6 | 2.2 | 57.4 | 32.5 |
| 0 1 −5 | 2.4192 | 37.13 | 2 | 89.6 | 1.3 | 31.4 | 9.6 |
| 1 −3 1 | 2.3998 | 37.44 | 2 | 105.5 | 1.7 | 47.7 | 21.9 |
| 1 3 −1 | 2.3970 | 37.49 | 2 | 259.2 | 10.3 | 77.9 | 58.3 |
| −2 1 3 | 2.3943 | 37.53 | 2 | 215.3 | 7.1 | 45.5 | 19.9 |
| 1 1 −5 | 2.3917 | 37.58 | 2 | 27.7 | 0.1 | 52.9 | 26.8 |
| 2 1 1 | 2.3895 | 37.61 | 2 | 37.5 | 0.2 | 46.2 | 20.4 |
| −1 3 1 | 2.3856 | 37.68 | 2 | 152.5 | 3.5 | 30.8 | 9.0 |
| 1 3 −2 | 2.3539 | 38.20 | 2 | 201.6 | 6.0 | 66.8 | 41.5 |
| 1 3 0 | 2.3505 | 38.26 | 2 | 254.5 | 9.5 | 58.1 | 31.2 |
| 2 −2 0 | 2.3101 | 38.96 | 2 | 41.6 | 0.2 | 33.3 | 9.9 |
| 2 0 −4 | 2.2941 | 39.24 | 2 | 171.1 | 4.0 | 31.7 | 8.9 |
| −2 2 2 | 2.2432 | 40.17 | 2 | 149.2 | 2.9 | 34.8 | 10.3 |
| 2 1 −4 | 2.2347 | 40.33 | 2 | 188.7 | 4.6 | 34.5 | 10.0 |
| 1 3 1 | 2.2285 | 40.44 | 2 | 168.2 | 3.7 | 50.6 | 21.5 |
| 2 −2 1 | 2.2260 | 40.49 | 2 | 237.6 | 7.3 | 52.0 | 22.7 |
| −2 1 4 | 2.1763 | 41.46 | 2 | 129.3 | 2.0 | 52.2 | 21.8 |
| 2 2 −3 | 2.1694 | 41.60 | 2 | 160.2 | 3.1 | 42.1 | 14.1 |
| −2 2 3 | 2.1105 | 42.81 | 2 | 381.7 | 16.6 | 87.5 | 58.0 |
| 2 −2 2 | 2.0868 | 43.32 | 2 | 400.6 | 17.8 | 97.9 | 71.1 |
| 2 0 3 | 2.0785 | 43.51 | 2 | 179.7 | 3.5 | 56.4 | 23.5 |
| 1 0 5 | 2.0747 | 43.59 | 2 | 165.0 | 3.0 | 43.8 | 14.1 |
| 1 0 −6 | 2.0560 | 44.01 | 2 | 180.2 | 3.5 | 41.9 | 12.7 |
| 0 0 6 | 2.0366 | 44.45 | 2 | 244.9 | 6.3 | 54.7 | 21.3 |
| 2 2 −4 | 2.0335 | 44.52 | 2 | 312.9 | 10.2 | 63.4 | 28.5 |
| 0 1 −6 | 2.0325 | 44.54 | 2 | 100.5 | 1.1 | 36.0 | 9.2 |
| 2 1 −5 | 2.0185 | 44.87 | 2 | 140.3 | 2.0 | 42.7 | 12.7 |
| 0 4 −1 | 2.0087 | 45.10 | 2 | 253.7 | 6.5 | 59.6 | 24.6 |
| 0 4 0 | 1.9962 | 45.40 | 2 | 442.6 | 19.5 | 92.2 | 58.2 |
| 0 4 −2 | 1.9682 | 46.08 | 2 | 174.7 | 2.9 | 44.0 | 12.9 |
| −2 1 5 | 1.9565 | 46.37 | 2 | 192.7 | 3.5 | 57.4 | 21.8 |
| −2 2 4 | 1.9475 | 46.60 | 2 | 407.4 | 15.6 | 96.5 | 60.9 |
| −1 1 6 | 1.9434 | 46.70 | 2 | 208.3 | 4.1 | 52.9 | 18.2 |
| 1 −2 5 | 1.9381 | 46.84 | 2 | 170.4 | 2.7 | 38.0 | 9.4 |
| 2 2 2 | 1.9368 | 46.87 | 2 | 517.2 | 24.8 | 113.4 | 83.2 |
| 2 −2 3 | 1.9215 | 47.27 | 2 | 315.6 | 9.1 | 72.1 | 33.1 |
| 0 3 −5 | 1.9180 | 47.36 | 2 | 194.9 | 3.4 | 38.4 | 9.4 |
| 0 2 −6 | 1.9089 | 47.60 | 2 | 215.6 | 4.2 | 36.9 | 8.6 |
| 1 4 −1 | 1.8779 | 48.43 | 2 | 166.3 | 2.4 | 42.4 | 11.0 |
| 2 2 −5 | 1.8745 | 48.53 | 2 | 356.7 | 10.9 | 76.6 | 35.8 |
| −1 4 1 | 1.8706 | 48.63 | 2 | 224.1 | 4.3 | 44.5 | 12.1 |
| 1 4 −2 | 1.8649 | 48.79 | 2 | 164.5 | 2.3 | 42.7 | 11.0 |
| 1 −4 2 | 1.8399 | 49.50 | 2 | 171.7 | 2.4 | 40.0 | 9.4 |
| 2 1 −6 | 1.8136 | 50.27 | 2 | 142.7 | 1.6 | 38.4 | 8.5 |
| 2 3 −4 | 1.7823 | 51.21 | 2 | 249.6 | 4.7 | 75.1 | 31.5 |
| 1 4 1 | 1.7796 | 51.30 | 2 | 218.9 | 3.6 | 56.6 | 17.8 |
| −2 2 5 | 1.7784 | 51.34 | 2 | 196.5 | 2.9 | 45.3 | 11.4 |
| 2 2 3 | 1.7745 | 51.46 | 2 | 261.9 | 5.1 | 49.8 | 13.7 |
| 0 4 −4 | 1.7708 | 51.57 | 2 | 181.2 | 2.5 | 39.4 | 8.6 |
| −1 2 6 | 1.7559 | 52.04 | 2 | 202.5 | 3.0 | 40.1 | 8.7 |
| 2 −2 4 | 1.7529 | 52.14 | 2 | 295.6 | 6.4 | 71.9 | 28.0 |
| 0 1 −7 | 1.7496 | 52.24 | 2 | 165.1 | 2.0 | 40.3 | 8.8 |
| 0 0 7 | 1.7457 | 52.37 | 2 | 452.6 | 14.8 | 90.8 | 44.4 |
| 1 4 −4 | 1.7260 | 53.01 | 2 | 366.9 | 9.4 | 53.8 | 15.3 |
| 0 3 −6 | 1.7196 | 53.22 | 2 | 169.7 | 2.0 | 58.0 | 17.6 |
| 1 −2 6 | 1.7117 | 53.49 | 2 | 381.7 | 10.0 | 74.8 | 29.1 |
| −1 1 7 | 1.6952 | 54.05 | 2 | 144.4 | 1.4 | 40.9 | 8.5 |
| −3 2 2 | 1.6941 | 54.09 | 2 | 215.2 | 3.1 | 40.9 | 8.5 |
| 3 −2 0 | 1.6910 | 54.20 | 2 | 336.2 | 7.5 | 56.9 | 16.5 |
| 3 1 1 | 1.6896 | 54.25 | 2 | 217.9 | 3.2 | 48.9 | 12.2 |
| 2 3 2 | 1.6801 | 54.58 | 2 | 273.0 | 4.9 | 67.5 | 22.9 |
| 3 2 −2 | 1.6786 | 54.63 | 2 | 328.5 | 7.1 | 59.4 | 17.7 |
| 2 3 −5 | 1.6781 | 54.65 | 2 | 231.4 | 3.5 | 51.5 | 13.3 |
| 3 2 −1 | 1.6698 | 54.94 | 2 | 288.6 | 5.4 | 48.6 | 11.8 |
| 3 0 2 | 1.6560 | 55.44 | 2 | 356.2 | 8.0 | 65.4 | 21.0 |
| −3 2 3 | 1.6487 | 55.71 | 2 | 265.4 | 4.4 | 66.9 | 21.8 |
| 0 4 −5 | 1.6454 | 55.83 | 2 | 185.6 | 2.1 | 43.8 | 9.3 |
| 3 −2 1 | 1.6430 | 55.92 | 2 | 238.0 | 3.5 | 71.1 | 24.4 |
| 3 0 −5 | 1.6378 | 56.11 | 2 | 341.8 | 7.2 | 44.7 | 9.6 |
| 3 1 −5 | 1.6164 | 56.92 | 2 | 282.6 | 4.8 | 59.9 | 16.9 |
| 3 2 −4 | 1.6062 | 57.32 | 2 | 173.3 | 1.8 | 47.1 | 10.3 |
| 3 1 2 | 1.5977 | 57.65 | 2 | 195.4 | 2.2 | 68.6 | 21.7 |
| 0 5 0 | 1.5970 | 57.68 | 2 | 122.5 | 0.9 | 45.2 | 9.4 |
| −1 4 4 | 1.5877 | 58.05 | 2 | 330.3 | 6.2 | 54.6 | 13.6 |
| 1 4 3 | 1.5781 | 58.44 | 2 | 319.5 | 5.7 | 53.9 | 13.1 |
| −2 3 5 | 1.5762 | 58.51 | 2 | 171.2 | 1.6 | 45.9 | 9.5 |
| 1 2 6 | 1.5641 | 59.01 | 2 | 466.5 | 12.0 | 63.4 | 17.9 |
| −1 2 7 | 1.5618 | 59.11 | 2 | 421.8 | 9.7 | 63.1 | 17.7 |
| 0 5 1 | 1.5598 | 59.19 | 2 | 266.7 | 3.9 | 58.1 | 14.9 |
| 1 −5 1 | 1.5517 | 59.53 | 2 | 256.0 | 3.5 | 66.8 | 19.6 |
| 3 2 −5 | 1.5356 | 60.21 | 2 | 267.6 | 3.8 | 84.1 | 30.5 |
| −1 5 1 | 1.5300 | 60.46 | 2 | 133.1 | 0.9 | 46.7 | 9.3 |
| 0 0 8 | 1.5275 | 60.57 | 2 | 178.6 | 1.7 | 53.2 | 12.1 |
| 1 −2 7 | 1.5254 | 60.66 | 2 | 254.3 | 3.3 | 50.3 | 10.8 |
| −1 5 2 | 1.4854 | 62.48 | 2 | 134.1 | 0.9 | 57.3 | 13.4 |
| 2 4 −5 | 1.4793 | 62.76 | 2 | 215.6 | 2.2 | 46.8 | 8.9 |
| −1 4 5 | 1.4737 | 63.03 | 2 | 143.5 | 1.0 | 58.9 | 14.0 |
| 0 1 8 | 1.4682 | 63.29 | 2 | 198.4 | 1.9 | 49.7 | 9.9 |
| 1 4 4 | 1.4672 | 63.34 | 2 | 114.6 | 0.6 | 57.9 | 13.4 |
| 0 4 5 | 1.4628 | 63.55 | 2 | 244.7 | 2.8 | 64.5 | 16.6 |
| 3 3 1 | 1.4232 | 65.54 | 2 | 164.1 | 1.2 | 48.1 | 8.8 |
| 3 3 −5 | 1.4188 | 65.76 | 2 | 210.0 | 1.9 | 48.8 | 9.1 |
| 1 −5 4 | 1.4171 | 65.86 | 2 | 128.2 | 0.7 | 47.8 | 8.7 |
| 1 3 6 | 1.4085 | 66.31 | 2 | 151.3 | 1.0 | 70.6 | 18.7 |
| 1 2 7 | 1.4044 | 66.53 | 2 | 141.1 | 0.8 | 51.8 | 10.0 |
| −1 2 8 | 1.4016 | 66.68 | 2 | 58.6 | 0.1 | 55.7 | 11.6 |
| 0 4 −7 | 1.3996 | 66.79 | 2 | 327.9 | 4.5 | 72.7 | 19.6 |
| 0 3 −8 | 1.3989 | 66.82 | 2 | 182.2 | 1.4 | 49.3 | 9.0 |
| 4 0 −1 | 1.3937 | 67.10 | 2 | 320.5 | 4.3 | 77.7 | 22.3 |
| 4 0 −3 | 1.3895 | 67.33 | 2 | 48.5 | 0.1 | 52.4 | 10.1 |
| −4 1 2 | 1.3847 | 67.60 | 2 | 132.9 | 0.7 | 56.1 | 11.5 |
| −4 1 1 | 1.3811 | 67.80 | 2 | 154.7 | 1.0 | 48.5 | 8.6 |
| 4 1 −2 | 1.3747 | 68.16 | 2 | 196.3 | 1.5 | 56.6 | 11.6 |
| 4 1 −3 | 1.3673 | 68.58 | 2 | 180.7 | 1.3 | 58.0 | 12.1 |
| 4 0 −4 | 1.3614 | 68.92 | 2 | 236.1 | 2.2 | 53.9 | 10.4 |
| 0 4 6 | 1.3474 | 69.74 | 2 | 244.6 | 2.3 | 65.4 | 15.0 |

## Limits

As a test, six supercells were drawn from the harmonic phonons' own distribution of displacements, with zero-point motion. This is the rms force that the harmonic constants miss in them, as a share of the whole, at the first of 100, 300 and 600 K where it passes 40%. The test's supercell is smaller than the phonons', and has harmonic constants of its own. A large share need not shift an element's mean frequency much.

| T (K) | All atoms of ordering F1-1 | O | F | Cd | Pb | Bi |
| --- | --- | --- | --- | --- | --- | --- |
| 100 | 65% | 70% | 29% | 25% | 22% | 23% |

| T (K) | All atoms of ordering F1-6 | O | F | Cd | Pb | Bi |
| --- | --- | --- | --- | --- | --- | --- |
| 100 | 60% | 67% | 24% | 25% | 21% | 21% |

Texture, absorption, anomalous scattering and diffuse scattering are left out. Each ordering is periodic, so lines that come only from its order would be weaker, broader or absent in a disordered sample. The neutron pattern is the nuclei's alone, with no magnetic lines. Neutrons are strongly absorbed by natural Cd, and that absorption is left out. In ordering F1-1 65% of the rms force at 100 K isn't harmonic, so its values at that temperature and above are rough. In ordering F1-6 60% of the rms force at 100 K isn't harmonic, so its values at that temperature and above are rough. No separate long-range electric term is added to the phonons, so the splitting of longitudinal from transverse optical modes is missing at Γ and rough near it.
